# Infrared spectrum and reflectivity: Zn3BP3O12, polymorph S1

The nominal charges in Zn3BP3O12 are Zn +2, B +3, P +5 and O -2.

## The lines

A vibration absorbs infrared light if it moves charge. Its dipole p is the sum over the atoms of the Born charge times the mass-weighted eigenvector over the root of the mass. The modes are from r²SCAN+rVV10 and the Born charges from r²SCAN, both in our DFT code. A line's strength, averaged over directions, is 974.88 |p|² in km/mol of cells, with p in e/√amu. For the strongest, at 1007 cm⁻¹ (A′), that is 974.88 × 2.82090 = 2750.0 km/mol, or 1375.0 for each of the cell's 2 formula units.

| cm⁻¹ | µm | Symmetry | Strength (km/mol per formula unit) | Share of all (%) | Share along x, y, z (%) | Kinetic energy and motion |
| --- | --- | --- | --- | --- | --- | --- |
| 60.9 | 164.2 | A′ (⊥ b) | 18.4 | 0.1 | 87 0 13 | Zn 48%, O 41% |
| 65.6 | 152.4 | A″ (∥ b) | 0.549 | 0.0 | 0 100 0 | O 51%, Zn 41% |
| 81.7 | 122.4 | A′ (⊥ b) | 2.48 | 0.0 | 41 0 59 | Zn 66%, O 26% |
| 83.5 | 119.7 | A′ (⊥ b) | 25.1 | 0.2 | 74 0 26 | O 49%, Zn 40% |
| 87.7 | 114.1 | A″ (∥ b) | 0.0273 | 0.0 | 0 100 0 | Zn 64%, O 26% |
| 100.2 | 99.8 | A″ (∥ b) | 2.94 | 0.0 | 0 100 0 | Zn 61%, O 29% |
| 113.8 | 87.9 | A′ (⊥ b) | 46.9 | 0.3 | 37 0 63 | Zn 50%, O 40% |
| 116.1 | 86.1 | A″ (∥ b) | 12.3 | 0.1 | 0 100 0 | Zn 60%, O 32% |
| 117.5 | 85.1 | A′ (⊥ b) | 69.4 | 0.5 | 82 0 18 | Zn 46%, O 42% |
| 121.3 | 82.5 | A″ (∥ b) | 0.813 | 0.0 | 0 100 0 | Zn 61%, O 32% |
| 122.1 | 81.9 | A′ (⊥ b) | 9.69 | 0.1 | 22 0 78 | Zn 49%, O 42% |
| 129.7 | 77.1 | A″ (∥ b) | 12.6 | 0.1 | 0 100 0 | Zn 47%, O 43% |
| 134.8 | 74.2 | A″ (∥ b) | 9.36 | 0.1 | 0 100 0 | O 62%, Zn 27% |
| 135.0 | 74.1 | A′ (⊥ b) | 14.8 | 0.1 | 2 0 98 | O 50%, Zn 36% |
| 144.8 | 69.1 | A″ (∥ b) | 0.164 | 0.0 | 0 100 0 | O 55%, Zn 39% |
| 145.5 | 68.7 | A′ (⊥ b) | 69.1 | 0.5 | 55 0 45 | O 60%, Zn 33% |
| 153.0 | 65.3 | A′ (⊥ b) | 12.0 | 0.1 | 47 0 53 | O 51%, Zn 38% |
| 158.9 | 62.9 | A″ (∥ b) | 0.0604 | 0.0 | 0 100 0 | O 59%, Zn 31% |
| 165.9 | 60.3 | A″ (∥ b) | 9.39 | 0.1 | 0 100 0 | Zn 57%, O 35% |
| 166.3 | 60.1 | A′ (⊥ b) | 105 | 0.8 | 42 0 58 | Zn 66%, O 26% |
| 175.2 | 57.1 | A″ (∥ b) | 81.5 | 0.6 | 0 100 0 | O 54%, Zn 36% |
| 175.7 | 56.9 | A′ (⊥ b) | 16.5 | 0.1 | 2 0 98 | Zn 56%, O 40% |
| 179.9 | 55.6 | A″ (∥ b) | 14.7 | 0.1 | 0 100 0 | Zn 68%, O 26% |
| 186.9 | 53.5 | A′ (⊥ b) | 89.0 | 0.7 | 68 0 32 | O 48%, Zn 46% |
| 190.2 | 52.6 | A′ (⊥ b) | 3.73 | 0.0 | 86 0 14 | O 77% |
| 191.1 | 52.3 | A″ (∥ b) | 26.0 | 0.2 | 0 100 0 | O 71%, Zn 16% |
| 207.8 | 48.1 | A′ (⊥ b) | 10.6 | 0.1 | 4 0 96 | O 59%, Zn 29% |
| 208.8 | 47.9 | A″ (∥ b) | 20.6 | 0.2 | 0 100 0 | Zn 45%, O 45% |
| 213.6 | 46.8 | A″ (∥ b) | 14.5 | 0.1 | 0 100 0 | O 74% |
| 223.5 | 44.7 | A′ (⊥ b) | 14.3 | 0.1 | 52 0 48 | O 68%, Zn 20% |
| 234.4 | 42.7 | A″ (∥ b) | 85.6 | 0.6 | 0 100 0 | O 65%, Zn 23% |
| 239.9 | 41.7 | A″ (∥ b) | 25.4 | 0.2 | 0 100 0 | O 69%, Zn 16% |
| 250.0 | 40.0 | A′ (⊥ b) | 105 | 0.8 | 90 0 10 | O 64%, Zn 23% |
| 254.6 | 39.3 | A′ (⊥ b) | 15.0 | 0.1 | 12 0 88 | O 65%, Zn 20% |
| 260.9 | 38.3 | A″ (∥ b) | 18.2 | 0.1 | 0 100 0 | O 68%, Zn 23% |
| 265.9 | 37.6 | A′ (⊥ b) | 41.5 | 0.3 | 7 0 93 | O 74%, Zn 20% |
| 269.2 | 37.2 | A″ (∥ b) | 18.0 | 0.1 | 0 100 0 | O 72%, Zn 18% |
| 283.7 | 35.2 | A′ (⊥ b) | 74.9 | 0.5 | 4 0 96 | O 55%, Zn 30% |
| 286.8 | 34.9 | A′ (⊥ b) | 41.9 | 0.3 | 93 0 7 | O 75%, P 15% |
| 301.2 | 33.2 | A″ (∥ b) | 0.433 | 0.0 | 0 100 0 | O 77%, Zn 15% |
| 302.7 | 33.0 | A″ (∥ b) | 43.6 | 0.3 | 0 100 0 | O 68%, Zn 16%, P 16% |
| 307.2 | 32.6 | A′ (⊥ b) | 68.7 | 0.5 | 79 0 21 | O 89% |
| 329.4 | 30.4 | A′ (⊥ b) | 33.6 | 0.2 | 99 0 1 | O 75% |
| 334.1 | 29.9 | A″ (∥ b) | 14.8 | 0.1 | 0 100 0 | O 69%, P 17% |
| 342.6 | 29.2 | A′ (⊥ b) | 3.25 | 0.0 | 28 0 72 | O 76% |
| 353.6 | 28.3 | A″ (∥ b) | 6.21 | 0.0 | 0 100 0 | O 70%, P 19% |
| 369.5 | 27.1 | A″ (∥ b) | 6.41 | 0.0 | 0 100 0 | O 80% |
| 376.6 | 26.6 | A′ (⊥ b) | 13.8 | 0.1 | 21 0 79 | O 81% |
| 389.6 | 25.7 | A″ (∥ b) | 28.2 | 0.2 | 0 100 0 | O 74%, P 17% |
| 390.9 | 25.6 | A′ (⊥ b) | 120 | 0.9 | 7 0 93 | O 66%, Zn 16%, P 16% |
| 402.9 | 24.8 | A″ (∥ b) | 0.657 | 0.0 | 0 100 0 | O 73% |
| 416.3 | 24.0 | A′ (⊥ b) | 27.0 | 0.2 | 2 0 98 | O 74%, P 17% |
| 438.4 | 22.8 | A″ (∥ b) | 25.9 | 0.2 | 0 100 0 | O 87% |
| 449.7 | 22.2 | A′ (⊥ b) | 28.9 | 0.2 | 75 0 25 | O 90% |
| 450.4 | 22.2 | A″ (∥ b) | 4.68 | 0.0 | 0 100 0 | O 85% |
| 459.0 | 21.8 | A″ (∥ b) | 45.0 | 0.3 | 0 100 0 | O 85% |
| 459.4 | 21.8 | A′ (⊥ b) | 78.9 | 0.6 | 53 0 47 | O 81%, P 16% |
| 467.1 | 21.4 | A″ (∥ b) | 22.6 | 0.2 | 0 100 0 | O 76%, P 17% |
| 477.3 | 21.0 | A′ (⊥ b) | 71.6 | 0.5 | 36 0 64 | O 86% |
| 479.0 | 20.9 | A′ (⊥ b) | 29.6 | 0.2 | 98 0 2 | O 84% |
| 480.0 | 20.8 | A″ (∥ b) | 24.6 | 0.2 | 0 100 0 | O 80% |
| 490.6 | 20.4 | A′ (⊥ b) | 0.636 | 0.0 | 0 0 100 | O 90% |
| 492.4 | 20.3 | A″ (∥ b) | 43.5 | 0.3 | 0 100 0 | O 56%, P 29% |
| 500.4 | 20.0 | A″ (∥ b) | 53.8 | 0.4 | 0 100 0 | O 89% |
| 521.2 | 19.2 | A″ (∥ b) | 46.2 | 0.3 | 0 100 0 | O 73%, P 20% |
| 521.7 | 19.2 | A′ (⊥ b) | 152 | 1.1 | 1 0 99 | O 65%, P 29% |
| 555.3 | 18.0 | A″ (∥ b) | 56.8 | 0.4 | 0 100 0 | O 74%, P 19% |
| 558.9 | 17.9 | A′ (⊥ b) | 29.9 | 0.2 | 46 0 54 | O 66%, P 27% |
| 565.1 | 17.7 | A′ (⊥ b) | 78.1 | 0.6 | 31 0 69 | O 76%, P 22% |
| 578.1 | 17.3 | A″ (∥ b) | 191 | 1.4 | 0 100 0 | O 68%, P 29% |
| 596.1 | 16.8 | A′ (⊥ b) | 78.4 | 0.6 | 7 0 93 | O 78%, P 16% |
| 599.1 | 16.7 | A″ (∥ b) | 47.2 | 0.3 | 0 100 0 | O 74%, P 21% |
| 611.5 | 16.4 | A″ (∥ b) | 18.5 | 0.1 | 0 100 0 | O 76%, P 19% |
| 616.2 | 16.2 | A′ (⊥ b) | 220 | 1.6 | 63 0 37 | O 70%, P 23% |
| 616.9 | 16.2 | A′ (⊥ b) | 231 | 1.7 | 73 0 27 | O 71%, P 25% |
| 639.9 | 15.6 | A″ (∥ b) | 10.8 | 0.1 | 0 100 0 | O 83% |
| 641.4 | 15.6 | A′ (⊥ b) | 83.7 | 0.6 | 42 0 58 | O 77% |
| 650.8 | 15.4 | A″ (∥ b) | 102 | 0.7 | 0 100 0 | O 75%, P 18% |
| 652.7 | 15.3 | A′ (⊥ b) | 303 | 2.2 | 94 0 6 | O 73%, P 23% |
| 680.1 | 14.7 | A′ (⊥ b) | 6.31 | 0.0 | 43 0 57 | O 71%, P 26% |
| 698.4 | 14.3 | A″ (∥ b) | 9.50 | 0.1 | 0 100 0 | O 70%, P 27% |
| 831.9 | 12.0 | A′ (⊥ b) | 452 | 3.3 | 83 0 17 | B 60%, O 37%; stretches B–O |
| 843.7 | 11.9 | A″ (∥ b) | 433 | 3.2 | 0 100 0 | B 55%, O 40%; stretches B–O |
| 873.7 | 11.4 | A′ (⊥ b) | 225 | 1.7 | 82 0 18 | O 78%, P 22%; stretches P–O |
| 875.7 | 11.4 | A″ (∥ b) | 326 | 2.4 | 0 100 0 | O 74%, P 23%; stretches P–O |
| 918.2 | 10.9 | A″ (∥ b) | 54.1 | 0.4 | 0 100 0 | O 66%, B 29% |
| 930.0 | 10.8 | A′ (⊥ b) | 75.1 | 0.6 | 37 0 63 | O 62%, B 34% |
| 951.4 | 10.5 | A″ (∥ b) | 262 | 1.9 | 0 100 0 | O 72%, B 20%; stretches P–O |
| 981.5 | 10.2 | A′ (⊥ b) | 419 | 3.1 | 64 0 36 | O 70%, P 27%; stretches P–O |
| 984.6 | 10.2 | A″ (∥ b) | 670 | 4.9 | 0 100 0 | O 69%, P 25%; stretches P–O |
| 991.4 | 10.1 | A′ (⊥ b) | 547 | 4.0 | 2 0 98 | O 54%, P 34%; stretches P–O |
| 1004.4 | 10.0 | A″ (∥ b) | 41.7 | 0.3 | 0 100 0 | O 66%, P 30%; stretches P–O |
| 1007.0 | 9.9 | A′ (⊥ b) | 1375 | 10.1 | 73 0 27 | O 63%, P 30%; stretches P–O |
| 1018.9 | 9.8 | A′ (⊥ b) | 109 | 0.8 | 80 0 20 | O 60%, P 22%, B 18%; stretches P–O |
| 1034.2 | 9.7 | A″ (∥ b) | 80.3 | 0.6 | 0 100 0 | O 59%, P 35%; stretches P–O |
| 1034.3 | 9.7 | A′ (⊥ b) | 940 | 6.9 | 0 0 100 | O 46%, B 40%; stretches B–O and P–O |
| 1051.9 | 9.5 | A′ (⊥ b) | 396 | 2.9 | 18 0 82 | O 69%, P 25%; stretches P–O |
| 1065.4 | 9.4 | A″ (∥ b) | 6.30 | 0.0 | 0 100 0 | O 51%, B 26%, P 23%; stretches P–O and B–O |
| 1071.1 | 9.3 | A′ (⊥ b) | 20.8 | 0.2 | 38 0 62 | O 70%, P 16%; stretches P–O |
| 1085.4 | 9.2 | A″ (∥ b) | 518 | 3.8 | 0 100 0 | O 61%, P 20%, B 19%; stretches P–O |
| 1088.3 | 9.2 | A′ (⊥ b) | 172 | 1.3 | 95 0 5 | O 66%, P 22%; stretches P–O |
| 1097.8 | 9.1 | A″ (∥ b) | 38.0 | 0.3 | 0 100 0 | O 71%, P 27%; stretches P–O |
| 1124.6 | 8.9 | A″ (∥ b) | 477 | 3.5 | 0 100 0 | O 59%, P 23%, B 18%; stretches P–O |
| 1124.9 | 8.9 | A′ (⊥ b) | 1049 | 7.7 | 80 0 20 | O 62%, P 31%; stretches P–O |
| 1132.5 | 8.8 | A′ (⊥ b) | 81.4 | 0.6 | 3 0 97 | O 69%, P 20%; stretches P–O |
| 1136.0 | 8.8 | A″ (∥ b) | 3.32 | 0.0 | 0 100 0 | O 67%, P 31%; stretches P–O |
| 1169.7 | 8.5 | A″ (∥ b) | 37.9 | 0.3 | 0 100 0 | O 58%, B 21%, P 20%; stretches P–O and B–O |
| 1204.5 | 8.3 | A′ (⊥ b) | 601 | 4.4 | 0 0 100 | O 60%, P 40%; stretches P–O |
| 1229.3 | 8.1 | A″ (∥ b) | 1.94 | 0.0 | 0 100 0 | O 59%, P 39%; stretches P–O |
| 1244.9 | 8.0 | A′ (⊥ b) | 140 | 1.0 | 91 0 9 | O 65%, P 34%; stretches P–O |
| 1248.7 | 8.0 | A″ (∥ b) | 489 | 3.6 | 0 100 0 | O 62%, P 29%; stretches P–O |

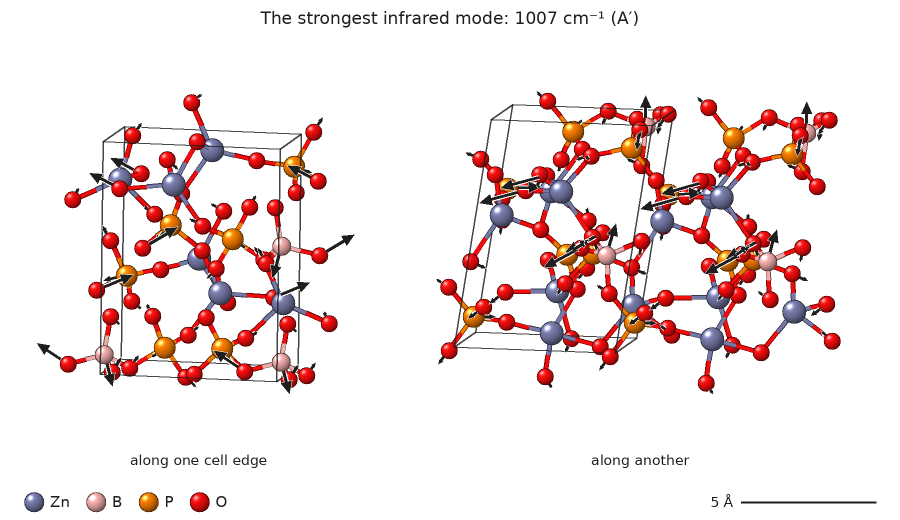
The strongest infrared mode of polymorph S1 of Zn3BP3O12, at 1007 cm⁻¹ (A′). Its kinetic energy and motion: O 63%, P 30%; stretches P–O. The arrows give the atoms' displacements, much enlarged and seen along two edges of the cell. Those under 15% of the largest are left out.

## The spectrum

A line's oscillator tensor is S(αβ) = 4π(e²/4πε₀) p(α) p(β)/V, with e²/4πε₀ = 14.400 eV Å and V = 422.72 Å³, times 521.47² to put it in cm⁻². With ε∞, from the permittivity's run, in the last row:

| cm⁻¹ | S xx | yy | zz | yz | xz | xy |
| --- | --- | --- | --- | --- | --- | --- |
| 60.9 | 3828 | 0 | 568 | 0 | 1474 | 0 |
| 65.6 | 0 | 131 | 0 | 0 | 0 | 0 |
| 81.7 | 242 | 0 | 351 | 0 | -291 | 0 |
| 83.5 | 4437 | 0 | 1569 | 0 | 2638 | 0 |
| 87.7 | 0 | 7 | 0 | 0 | 0 | 0 |
| 100.2 | 0 | 701 | 0 | 0 | 0 | 0 |
| 113.8 | 4126 | 0 | 7067 | 0 | -5400 | 0 |
| 116.1 | 0 | 2926 | 0 | 0 | 0 | 0 |
| 117.5 | 13672 | 0 | 2907 | 0 | -6304 | 0 |
| 121.3 | 0 | 194 | 0 | 0 | 0 | 0 |
| 122.1 | 498 | 0 | 1817 | 0 | 951 | 0 |
| 129.7 | 0 | 3008 | 0 | 0 | 0 | 0 |
| 134.8 | 0 | 2235 | 0 | 0 | 0 | 0 |
| 135.0 | 67 | 0 | 3471 | 0 | 483 | 0 |
| 144.8 | 0 | 39 | 0 | 0 | 0 | 0 |
| 145.5 | 9053 | 0 | 7447 | 0 | 8211 | 0 |
| 153.0 | 1353 | 0 | 1505 | 0 | -1427 | 0 |
| 158.9 | 0 | 14 | 0 | 0 | 0 | 0 |
| 165.9 | 0 | 2243 | 0 | 0 | 0 | 0 |
| 166.3 | 10405 | 0 | 14635 | 0 | 12340 | 0 |
| 175.2 | 0 | 19460 | 0 | 0 | 0 | 0 |
| 175.7 | 86 | 0 | 3853 | 0 | -575 | 0 |
| 179.9 | 0 | 3514 | 0 | 0 | 0 | 0 |
| 186.9 | 14532 | 0 | 6712 | 0 | -9876 | 0 |
| 190.2 | 766 | 0 | 125 | 0 | -310 | 0 |
| 191.1 | 0 | 6207 | 0 | 0 | 0 | 0 |
| 207.8 | 100 | 0 | 2438 | 0 | -493 | 0 |
| 208.8 | 0 | 4922 | 0 | 0 | 0 | 0 |
| 213.6 | 0 | 3465 | 0 | 0 | 0 | 0 |
| 223.5 | 1764 | 0 | 1658 | 0 | 1710 | 0 |
| 234.4 | 0 | 20433 | 0 | 0 | 0 | 0 |
| 239.9 | 0 | 6066 | 0 | 0 | 0 | 0 |
| 250.0 | 22529 | 0 | 2493 | 0 | 7494 | 0 |
| 254.6 | 424 | 0 | 3153 | 0 | 1156 | 0 |
| 260.9 | 0 | 4354 | 0 | 0 | 0 | 0 |
| 265.9 | 654 | 0 | 9258 | 0 | 2460 | 0 |
| 269.2 | 0 | 4302 | 0 | 0 | 0 | 0 |
| 283.7 | 692 | 0 | 17187 | 0 | 3450 | 0 |
| 286.8 | 9284 | 0 | 721 | 0 | 2587 | 0 |
| 301.2 | 0 | 103 | 0 | 0 | 0 | 0 |
| 302.7 | 0 | 10402 | 0 | 0 | 0 | 0 |
| 307.2 | 12945 | 0 | 3464 | 0 | -6696 | 0 |
| 329.4 | 7967 | 0 | 48 | 0 | -616 | 0 |
| 334.1 | 0 | 3538 | 0 | 0 | 0 | 0 |
| 342.6 | 219 | 0 | 557 | 0 | 349 | 0 |
| 353.6 | 0 | 1483 | 0 | 0 | 0 | 0 |
| 369.5 | 0 | 1531 | 0 | 0 | 0 | 0 |
| 376.6 | 703 | 0 | 2593 | 0 | 1351 | 0 |
| 389.6 | 0 | 6738 | 0 | 0 | 0 | 0 |
| 390.9 | 2114 | 0 | 26610 | 0 | -7500 | 0 |
| 402.9 | 0 | 157 | 0 | 0 | 0 | 0 |
| 416.3 | 100 | 0 | 6355 | 0 | -795 | 0 |
| 438.4 | 0 | 6183 | 0 | 0 | 0 | 0 |
| 449.7 | 5160 | 0 | 1738 | 0 | -2995 | 0 |
| 450.4 | 0 | 1117 | 0 | 0 | 0 | 0 |
| 459.0 | 0 | 10735 | 0 | 0 | 0 | 0 |
| 459.4 | 9920 | 0 | 8922 | 0 | 9408 | 0 |
| 467.1 | 0 | 5393 | 0 | 0 | 0 | 0 |
| 477.3 | 6219 | 0 | 10888 | 0 | -8229 | 0 |
| 479.0 | 6919 | 0 | 161 | 0 | 1055 | 0 |
| 480.0 | 0 | 5869 | 0 | 0 | 0 | 0 |
| 490.6 | 1 | 0 | 151 | 0 | 11 | 0 |
| 492.4 | 0 | 10393 | 0 | 0 | 0 | 0 |
| 500.4 | 0 | 12842 | 0 | 0 | 0 | 0 |
| 521.2 | 0 | 11035 | 0 | 0 | 0 | 0 |
| 521.7 | 221 | 0 | 35976 | 0 | -2817 | 0 |
| 555.3 | 0 | 13575 | 0 | 0 | 0 | 0 |
| 558.9 | 3260 | 0 | 3873 | 0 | 3554 | 0 |
| 565.1 | 5847 | 0 | 12800 | 0 | 8651 | 0 |
| 578.1 | 0 | 45675 | 0 | 0 | 0 | 0 |
| 596.1 | 1335 | 0 | 17387 | 0 | -4818 | 0 |
| 599.1 | 0 | 11272 | 0 | 0 | 0 | 0 |
| 611.5 | 0 | 4428 | 0 | 0 | 0 | 0 |
| 616.2 | 32990 | 0 | 19616 | 0 | -25439 | 0 |
| 616.9 | 40314 | 0 | 14912 | 0 | -24519 | 0 |
| 639.9 | 0 | 2582 | 0 | 0 | 0 | 0 |
| 641.4 | 8345 | 0 | 11653 | 0 | 9861 | 0 |
| 650.8 | 0 | 24412 | 0 | 0 | 0 | 0 |
| 652.7 | 68014 | 0 | 4307 | 0 | 17116 | 0 |
| 680.1 | 647 | 0 | 860 | 0 | 746 | 0 |
| 698.4 | 0 | 2270 | 0 | 0 | 0 | 0 |
| 831.9 | 89903 | 0 | 17973 | 0 | 40198 | 0 |
| 843.7 | 0 | 103290 | 0 | 0 | 0 | 0 |
| 873.7 | 44326 | 0 | 9469 | 0 | -20487 | 0 |
| 875.7 | 0 | 77843 | 0 | 0 | 0 | 0 |
| 918.2 | 0 | 12916 | 0 | 0 | 0 | 0 |
| 930.0 | 6612 | 0 | 11327 | 0 | 8654 | 0 |
| 951.4 | 0 | 62483 | 0 | 0 | 0 | 0 |
| 981.5 | 64029 | 0 | 36009 | 0 | 48017 | 0 |
| 984.6 | 0 | 159931 | 0 | 0 | 0 | 0 |
| 991.4 | 2075 | 0 | 128661 | 0 | 16341 | 0 |
| 1004.4 | 0 | 9956 | 0 | 0 | 0 | 0 |
| 1007.0 | 241337 | 0 | 87031 | 0 | -144927 | 0 |
| 1018.9 | 20664 | 0 | 5270 | 0 | -10435 | 0 |
| 1034.2 | 0 | 19183 | 0 | 0 | 0 | 0 |
| 1034.3 | 646 | 0 | 223944 | 0 | 12032 | 0 |
| 1051.9 | 17114 | 0 | 77366 | 0 | -36387 | 0 |
| 1065.4 | 0 | 1505 | 0 | 0 | 0 | 0 |
| 1071.1 | 1897 | 0 | 3081 | 0 | -2418 | 0 |
| 1085.4 | 0 | 123624 | 0 | 0 | 0 | 0 |
| 1088.3 | 38863 | 0 | 2116 | 0 | 9067 | 0 |
| 1097.8 | 0 | 9067 | 0 | 0 | 0 | 0 |
| 1124.6 | 0 | 113809 | 0 | 0 | 0 | 0 |
| 1124.9 | 201646 | 0 | 48976 | 0 | 99378 | 0 |
| 1132.5 | 565 | 0 | 18878 | 0 | 3265 | 0 |
| 1136.0 | 0 | 793 | 0 | 0 | 0 | 0 |
| 1169.7 | 0 | 9042 | 0 | 0 | 0 | 0 |
| 1204.5 | 399 | 0 | 143138 | 0 | 7555 | 0 |
| 1229.3 | 0 | 463 | 0 | 0 | 0 | 0 |
| 1244.9 | 30542 | 0 | 2927 | 0 | 9455 | 0 |
| 1248.7 | 0 | 116861 | 0 | 0 | 0 | 0 |
| ε∞ | 2.832 | 2.843 | 2.827 | 0.000 | 0.006 | 0.000 |

Each line is a damped oscillator, which adds S/(ω₀² − ω² − iγω) to ε∞. A harmonic calculation gives no γ, so for drawing and tabulating the curves it is set to 3 cm⁻¹ plus 2% of ω₀, which is a setting and not a result. The peaks' heights rest on that, and their areas don't. With the complex index N = √ε, the reflectivity at normal incidence is |(N − 1)/(N + 1)|² and the absorption coefficient is 4πω Im N, with ω in cm⁻¹. Where a line is strong enough for its longitudinal frequency to lie well above it compared with the damping, the real part of the permittivity along its polarisation is negative over much of the range between the two, so light of that polarisation is strongly reflected there (a reststrahlen band), with a peak reflectivity that depends on the assumed damping. The permittivity has off-diagonal entries, which mix the polarisations, so these curves from its diagonal are approximate.

| cm⁻¹ | ε xx (real, imaginary) | ε yy (real, imaginary) | ε zz (real, imaginary) | Reflectivity along x, y, z (%) | Mean absorption (cm⁻¹) |
| --- | --- | --- | --- | --- | --- |
| 15 | 9.37, 0.04 | 6.88, 0.01 | 7.66, 0.02 | 25.8 20.1 22.0 | 0.761 |
| 30 | 9.82, 0.11 | 6.95, 0.02 | 7.83, 0.04 | 26.6 20.2 22.4 | 3.72 |
| 45 | 11.10, 0.35 | 7.09, 0.04 | 8.21, 0.10 | 29.0 20.6 23.3 | 14.5 |
| 60 | 15.16, 12.96 | 7.39, 0.11 | 9.18, 2.02 | 42.8 21.4 26.1 | 477 |
| 75 | 10.25, 1.35 | 7.46, 0.11 | 9.42, 0.57 | 27.7 21.5 25.9 | 102 |
| 90 | 5.71, 1.78 | 8.18, 0.23 | 7.77, 0.83 | 18.2 23.2 22.4 | 209 |
| 105 | 12.53, 1.84 | 8.45, 0.72 | 12.02, 1.47 | 31.6 23.9 30.7 | 262 |
| 120 | -5.49, 13.10 | 6.96, 2.31 | 3.56, 6.33 | 56.9 21.8 28.0 | 2478 |
| 135 | 5.74, 1.74 | 5.46, 4.11 | 7.29, 5.81 | 18.2 22.5 28.3 | 1242 |
| 150 | 1.95, 4.55 | 8.06, 0.71 | 3.70, 4.29 | 23.1 23.1 21.3 | 1472 |
| 165 | 7.39, 9.26 | 12.41, 3.97 | 9.25, 12.80 | 34.9 32.6 40.7 | 2667 |
| 180 | 6.14, 3.04 | -0.75, 8.94 | 1.48, 3.18 | 21.3 42.2 17.6 | 2872 |
| 195 | -0.96, 2.20 | 1.62, 3.14 | 0.94, 1.34 | 33.4 17.1 7.5 | 2339 |
| 210 | 2.87, 0.64 | 4.53, 4.81 | 2.33, 1.60 | 7.2 23.4 8.8 | 1499 |
| 225 | 4.12, 1.41 | 6.90, 2.42 | 3.38, 1.21 | 13.1 21.9 10.3 | 1056 |
| 240 | 7.21, 1.81 | -1.75, 7.17 | 5.02, 0.63 | 21.8 42.8 14.9 | 2626 |
| 255 | -1.41, 4.79 | 2.30, 1.55 | 5.05, 2.79 | 38.3 8.4 18.5 | 3072 |
| 270 | 2.60, 1.01 | 1.43, 2.52 | 3.13, 3.03 | 7.2 14.0 16.1 | 2203 |
| 285 | 4.47, 3.90 | 2.95, 0.59 | 1.03, 6.98 | 20.6 7.5 33.4 | 3297 |
| 300 | 4.03, 1.92 | 4.56, 3.08 | 2.13, 1.00 | 14.0 18.3 5.7 | 1867 |
| 315 | 1.26, 1.61 | 2.30, 0.65 | 2.33, 0.58 | 8.4 5.1 5.0 | 1355 |
| 330 | 1.78, 2.78 | 3.61, 0.87 | 3.35, 0.28 | 14.9 10.4 8.7 | 1626 |
| 345 | 2.06, 0.44 | 3.33, 0.46 | 3.91, 0.36 | 3.7 8.8 10.9 | 530 |
| 360 | 2.86, 0.21 | 3.69, 0.45 | 4.71, 0.37 | 6.7 10.1 13.7 | 396 |
| 375 | 3.37, 0.34 | 4.05, 0.52 | 5.87, 1.37 | 8.8 11.5 18.1 | 792 |
| 390 | 3.54, 0.63 | 3.88, 1.76 | 4.90, 6.37 | 9.8 13.2 28.0 | 3028 |
| 405 | 3.65, 0.20 | 3.90, 0.38 | 2.42, 1.20 | 9.8 10.9 7.3 | 890 |
| 420 | 4.09, 0.20 | 4.66, 0.34 | 2.56, 1.29 | 11.5 13.5 8.0 | 917 |
| 435 | 4.68, 0.36 | 5.45, 1.24 | 3.63, 0.47 | 13.6 16.7 9.9 | 855 |
| 450 | 5.01, 1.66 | 5.36, 1.37 | 4.54, 1.07 | 16.1 16.6 13.8 | 1710 |
| 465 | 3.61, 1.57 | 4.24, 2.30 | 3.70, 1.47 | 11.9 15.5 11.9 | 2568 |
| 480 | 2.91, 2.25 | 4.59, 1.99 | 3.14, 1.92 | 12.6 15.6 11.8 | 3202 |
| 495 | 3.20, 0.43 | 4.17, 3.05 | 4.04, 0.68 | 8.2 17.6 11.6 | 2061 |
| 510 | 3.83, 0.24 | 3.27, 1.48 | 5.61, 1.49 | 10.5 10.7 17.5 | 1652 |
| 525 | 4.27, 0.24 | 3.09, 1.67 | 1.77, 4.31 | 12.1 10.8 22.4 | 3784 |
| 540 | 4.75, 0.29 | 4.31, 0.86 | 2.67, 0.93 | 13.8 12.8 7.2 | 1250 |
| 555 | 5.35, 0.79 | 4.83, 2.44 | 4.03, 1.29 | 16.0 17.3 12.6 | 2389 |
| 570 | 4.84, 0.95 | 5.67, 2.98 | 2.86, 1.62 | 14.6 20.2 10.0 | 3066 |
| 585 | 5.86, 0.74 | 1.07, 3.38 | 4.14, 1.16 | 17.5 19.9 12.6 | 3793 |
| 600 | 7.37, 1.75 | 1.94, 2.10 | 3.48, 2.39 | 22.1 10.9 14.2 | 4044 |
| 615 | 6.50, 7.87 | 2.19, 1.05 | 3.27, 4.00 | 31.9 6.0 20.0 | 6909 |
| 630 | 2.68, 2.97 | 3.19, 0.73 | 1.75, 1.49 | 15.5 8.6 7.4 | 4059 |
| 645 | 4.69, 4.67 | 3.74, 1.92 | 1.77, 1.53 | 23.1 13.2 7.6 | 5390 |
| 660 | -1.03, 3.96 | 1.83, 1.20 | 1.89, 0.61 | 34.6 5.9 3.5 | 6203 |
| 675 | 0.69, 1.02 | 2.59, 0.39 | 2.44, 0.31 | 6.5 5.7 5.0 | 2095 |
| 690 | 1.74, 0.49 | 3.10, 0.32 | 2.73, 0.19 | 2.6 7.7 6.1 | 960 |
| 705 | 2.39, 0.31 | 3.25, 0.29 | 3.00, 0.14 | 4.8 8.3 7.2 | 648 |
| 720 | 2.86, 0.24 | 3.56, 0.19 | 3.22, 0.12 | 6.7 9.5 8.1 | 459 |
| 735 | 3.24, 0.21 | 3.85, 0.17 | 3.41, 0.11 | 8.2 10.6 8.8 | 411 |
| 750 | 3.59, 0.22 | 4.13, 0.19 | 3.59, 0.11 | 9.6 11.6 9.6 | 416 |
| 765 | 3.96, 0.25 | 4.44, 0.22 | 3.77, 0.12 | 11.0 12.7 10.2 | 465 |
| 780 | 4.39, 0.32 | 4.82, 0.28 | 3.96, 0.14 | 12.6 14.0 11.0 | 576 |
| 795 | 4.96, 0.51 | 5.31, 0.41 | 4.19, 0.18 | 14.6 15.7 11.8 | 821 |
| 810 | 5.88, 1.09 | 6.03, 0.70 | 4.50, 0.31 | 17.8 17.9 13.0 | 1486 |
| 825 | 6.68, 3.92 | 7.25, 1.65 | 4.79, 0.88 | 23.9 21.8 14.4 | 4263 |
| 840 | 1.76, 3.59 | 7.16, 5.90 | 3.95, 0.84 | 19.1 28.4 11.5 | 8081 |
| 855 | 3.02, 1.56 | 2.90, 3.68 | 4.38, 0.45 | 10.2 18.7 12.6 | 5331 |
| 870 | 3.61, 2.71 | 4.26, 4.30 | 4.69, 0.74 | 15.6 21.7 13.9 | 6518 |
| 885 | 2.20, 1.49 | 1.23, 2.99 | 4.62, 0.52 | 8.0 17.3 13.5 | 5938 |
| 900 | 3.11, 0.71 | 2.63, 1.33 | 5.12, 0.44 | 8.3 8.3 15.1 | 2614 |
| 915 | 3.90, 0.64 | 3.72, 1.51 | 5.71, 0.61 | 11.1 12.1 17.0 | 2577 |
| 930 | 4.44, 0.90 | 4.40, 1.53 | 6.04, 1.12 | 13.3 14.1 18.3 | 3112 |
| 945 | 5.12, 0.90 | 5.44, 3.12 | 6.61, 1.04 | 15.4 20.1 19.7 | 4132 |
| 960 | 6.33, 1.45 | 3.92, 3.39 | 7.97, 1.63 | 19.4 18.3 23.4 | 5499 |
| 975 | 7.59, 3.63 | 5.40, 5.01 | 9.71, 4.04 | 24.9 24.7 28.9 | 9262 |
| 990 | 6.74, 5.51 | -0.18, 6.49 | 7.51, 8.66 | 27.2 35.6 33.8 | 17510 |
| 1005 | 4.20, 11.21 | -0.11, 2.59 | 4.28, 7.91 | 39.0 23.4 32.0 | 19653 |
| 1020 | -2.52, 5.95 | 1.23, 1.51 | 4.40, 6.98 | 45.3 7.8 29.5 | 17548 |
| 1035 | -0.80, 2.45 | 1.89, 1.65 | 0.99, 11.29 | 31.0 8.4 42.6 | 17907 |
| 1050 | 0.63, 1.94 | 2.58, 1.27 | -2.86, 6.97 | 13.7 8.0 47.2 | 15408 |
| 1065 | 1.46, 1.53 | 3.82, 1.86 | -2.86, 3.15 | 7.6 13.3 51.8 | 13029 |
| 1080 | 2.51, 2.03 | 4.05, 4.57 | -1.17, 1.61 | 11.0 22.4 40.0 | 12990 |
| 1095 | 2.38, 2.51 | 0.73, 3.99 | 0.11, 1.20 | 13.3 24.1 15.3 | 12693 |
| 1110 | 3.64, 3.57 | 1.64, 3.00 | 1.20, 1.47 | 18.7 16.3 7.6 | 11105 |
| 1125 | 0.51, 7.37 | 0.29, 4.61 | 0.94, 2.66 | 35.7 28.4 16.4 | 20236 |
| 1140 | -2.56, 3.15 | -0.96, 2.06 | 0.09, 1.63 | 49.0 33.8 17.4 | 18949 |
| 1155 | -1.37, 1.24 | -0.01, 1.03 | 0.84, 0.92 | 48.9 17.3 4.8 | 11803 |
| 1170 | -0.49, 0.67 | 0.55, 0.85 | 1.69, 0.94 | 37.8 6.5 4.3 | 8057 |
| 1185 | 0.10, 0.45 | 0.95, 0.58 | 2.59, 1.68 | 15.8 2.0 9.6 | 5981 |
| 1200 | 0.54, 0.37 | 1.47, 0.52 | 2.08, 4.15 | 3.4 1.9 21.2 | 7934 |
| 1215 | 0.90, 0.37 | 2.02, 0.68 | -1.14, 2.88 | 1.0 4.2 34.9 | 9595 |
| 1230 | 1.23, 0.58 | 2.63, 1.36 | -0.66, 1.12 | 1.8 8.4 34.1 | 8499 |
| 1245 | 0.96, 1.01 | 1.98, 3.26 | -0.07, 0.62 | 4.9 17.1 21.4 | 10497 |
| 1260 | 0.68, 0.51 | -0.34, 2.11 | 0.31, 0.37 | 2.9 24.6 8.2 | 8960 |
| 1275 | 0.90, 0.25 | 0.03, 0.81 | 0.61, 0.24 | 0.5 16.6 2.0 | 4850 |
| 1290 | 1.10, 0.16 | 0.49, 0.41 | 0.84, 0.18 | 0.2 4.3 0.4 | 2397 |
| 1305 | 1.24, 0.11 | 0.81, 0.25 | 1.02, 0.14 | 0.4 0.8 0.1 | 1412 |
| 1320 | 1.36, 0.09 | 1.03, 0.18 | 1.16, 0.11 | 0.6 0.2 0.2 | 975 |
| 1335 | 1.46, 0.07 | 1.20, 0.13 | 1.28, 0.09 | 0.9 0.3 0.4 | 737 |
| 1350 | 1.54, 0.06 | 1.33, 0.10 | 1.38, 0.08 | 1.2 0.6 0.7 | 588 |
| 1365 | 1.61, 0.05 | 1.44, 0.09 | 1.47, 0.07 | 1.4 0.8 0.9 | 487 |
| 1380 | 1.68, 0.05 | 1.53, 0.07 | 1.55, 0.06 | 1.7 1.1 1.2 | 414 |
| 1395 | 1.73, 0.04 | 1.61, 0.06 | 1.62, 0.05 | 1.9 1.4 1.4 | 358 |
| 1410 | 1.79, 0.04 | 1.68, 0.05 | 1.68, 0.05 | 2.1 1.7 1.7 | 315 |
| 1425 | 1.83, 0.03 | 1.74, 0.05 | 1.74, 0.04 | 2.3 1.9 1.9 | 280 |
| 1440 | 1.88, 0.03 | 1.79, 0.04 | 1.79, 0.04 | 2.4 2.1 2.1 | 252 |
| 1455 | 1.92, 0.03 | 1.84, 0.04 | 1.83, 0.04 | 2.6 2.3 2.3 | 228 |
| 1470 | 1.95, 0.03 | 1.88, 0.03 | 1.87, 0.03 | 2.7 2.5 2.4 | 208 |
| 1485 | 1.99, 0.02 | 1.92, 0.03 | 1.91, 0.03 | 2.9 2.6 2.6 | 191 |

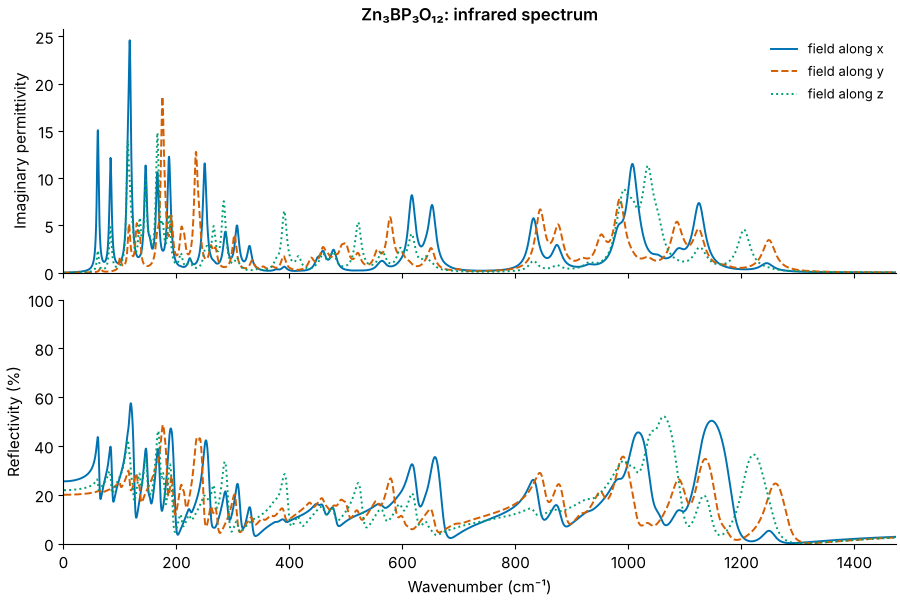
The imaginary permittivity (top) and the reflectivity at normal incidence (bottom) of polymorph S1 of Zn3BP3O12, for light polarised along each Cartesian axis. Each line has an assumed width of 3 cm⁻¹ plus 2% of its frequency.

Without damping, the widest bands of negative permittivity are 1125–1184 cm⁻¹ along x; 1249–1281 cm⁻¹ along y; 1205–1242 cm⁻¹ along z.

## Error bars

The whole strength is 13639 ± 8 km/mol per formula unit. Worked out again, it changes by 7.7 with the Born charges raised by the program's estimate of their error. With the field's response in HSE06 instead it is 13618 km/mol per formula unit, which the error bar leaves out.

The error bars are numerical, and rounded up. They leave out the functional's own error, which is usually the larger, and all effects of temperature.

## Limits

Widths are assumed. Overtones, combinations, free carriers and the shifts that a powder's grains cause are left out.
